# The search for the structures of Zr2Ti2Mn3Fe2Sn3F44

The nominal charges in Zr2Ti2Mn3Fe2Sn3F44 are Zr +4, Ti +4, Mn +4, Fe +2, Sn +4 and F -1. A search relaxed 30032 starts, in cells of up to 56 atoms, and found 4144 distinct states, numbered from the lowest. These energies come from a learned interatomic potential, not from DFT, and are for static structures at zero pressure. They are in meV per atom above the lowest state. A structure is given by its space group, its conventional cell in Å and degrees, and one atom of each site, with its Wyckoff position and fractional coordinates. Wave vectors and meshes refer to the primitive cell that was calculated, which isn't always the one printed. An atom's neighbours are those within 1.2 times the distance of its nearest, with each distance scaled by the two atoms' covalent radii, and any within the sum of those radii.

## The course of the search

Of the states, 7 lie within 5 meV/atom of the lowest, 92 within 10, 1382 within 25, 2419 within 50 and 3510 within 100. After the first search, 3 more lineages each began from starts of their own, and then all were merged. Before the merger the first search ended at +9.0 meV/atom, and the others at +6.9, +7.7 and +16.9. No start reached the lowest state directly: it came from changing or reordering another, so a lower state may well exist. Within 50 meV/atom of it, starts reached 2355 states, 1826 of them only once and 143 twice. By the Chao1 estimate about 11571 more in that range were missed.

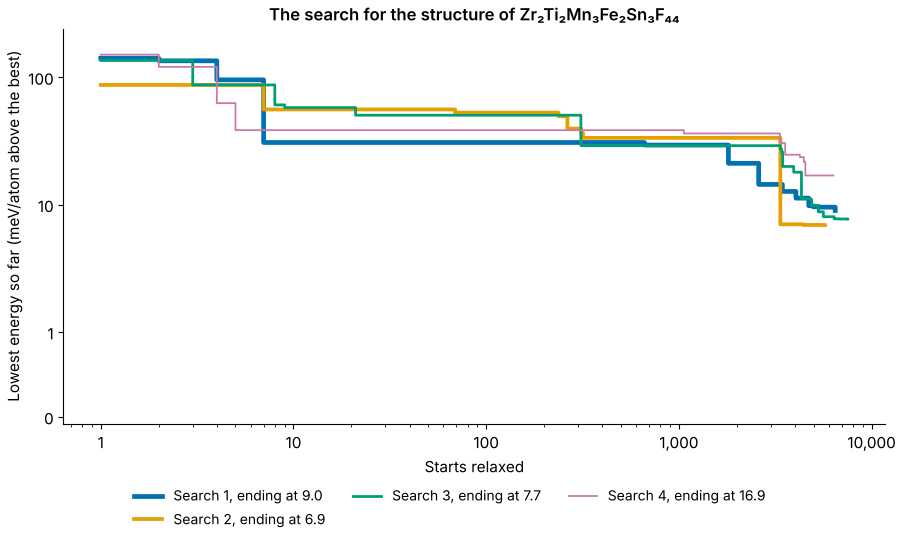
The lowest energy against the number of starts in 4 independent searches, which ended at 9.0, 6.9, 7.7 and 16.9 meV/atom above the lowest state. The first search's last step came from reordering its atoms. They were then merged, and 3,960 more starts, not shown, found nothing lower. The energy axis is linear up to 1 meV/atom and logarithmic above.

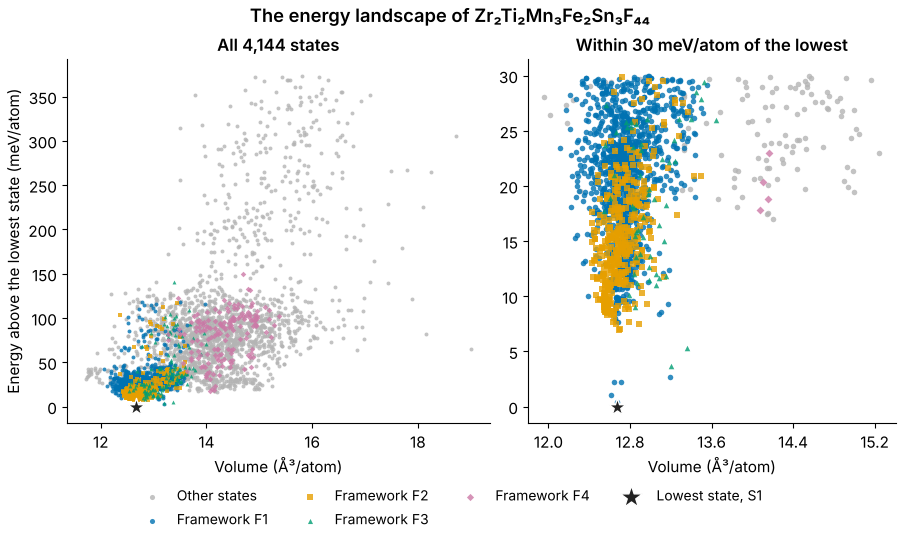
The energy and volume of the 4,144 states that the search relaxed fully, of which 1,756 lie within 30 meV/atom of the lowest. The lowest, S1, has space group P1 and 12.67 Å³/atom. Only the lower starts were followed to the end, so high states are under-counted. A framework's colour marks any state that loosely matches its geometry, in a cell of any size.

## The low-lying structures

S1, with 56 atoms in the cell that was calculated:
P1; a 7.615, b 8.616, c 12.266, α 78.0, β 81.8, γ 64.6
Zr 0.889 0.756 0.415
Zr 0.354 0.744 0.388
Ti 0.072 0.138 0.726
Ti 0.820 0.639 0.732
Mn 0.655 0.306 0.078
Mn 0.574 0.147 0.708
Mn 0.322 0.640 0.717
Fe 0.108 0.247 0.403
Fe 0.613 0.244 0.394
Sn 0.158 0.307 0.072
Sn 0.874 0.818 0.076
Sn 0.421 0.800 0.096
F 0.671 0.305 0.939
F 0.298 0.603 0.860
F 0.096 0.223 0.561
F 0.837 0.148 0.691
F 0.867 0.770 0.238
F 0.944 0.386 0.732
F 0.877 0.212 0.403
F 0.072 0.552 0.086
F 0.834 0.631 0.571
F 0.575 0.172 0.550
F 0.145 0.806 0.090
F 0.433 0.832 0.940
F 0.042 0.098 0.869
F 0.257 0.997 0.420
F 0.579 0.639 0.727
F 0.082 0.870 0.320
F 0.703 0.878 0.711
F 0.415 0.894 0.237
F 0.816 0.070 0.103
F 0.692 0.013 0.365
F 0.617 0.747 0.408
F 0.877 0.346 0.067
F 0.192 0.341 0.916
F 0.815 0.597 0.877
F 0.964 0.493 0.385
F 0.315 0.138 0.719
F 0.713 0.661 0.116
F 0.451 0.398 0.696
F 0.645 0.306 0.231
F 0.502 0.532 0.056
F 0.545 0.478 0.415
F 0.348 0.279 0.378
F 0.589 0.958 0.058
F 0.920 0.836 0.922
F 0.574 0.111 0.850
F 0.928 0.879 0.517
F 0.065 0.639 0.706
F 0.119 0.264 0.234
F 0.189 0.907 0.708
F 0.391 0.638 0.238
F 0.216 0.063 0.076
F 0.351 0.704 0.560
F 0.183 0.602 0.443
F 0.429 0.267 0.103
Zr has 8 F at 1.93–2.18 Å; Ti has 6 F at 1.72–2.01 Å; Mn has 5 or 6 F at 1.70–1.99 Å (uncounted ones from 2.06); Fe has 6 F at 1.90–2.04 Å; Sn has 6 or 7 F at 1.86–2.18 Å (uncounted ones from 2.26).
Volume 12.67 Å³/atom. Energy 0.0 meV/atom.
By those neighbours, the Zr polyhedra share corners and edges with one another and form chains; the Ti polyhedra share corners with one another and form isolated groups; the Mn polyhedra share corners with one another and form isolated groups; the Fe polyhedra share corners with one another and form chains; the Sn polyhedra share corners and edges with one another and form sheets. All the bonds between cations and anions together form sheets.

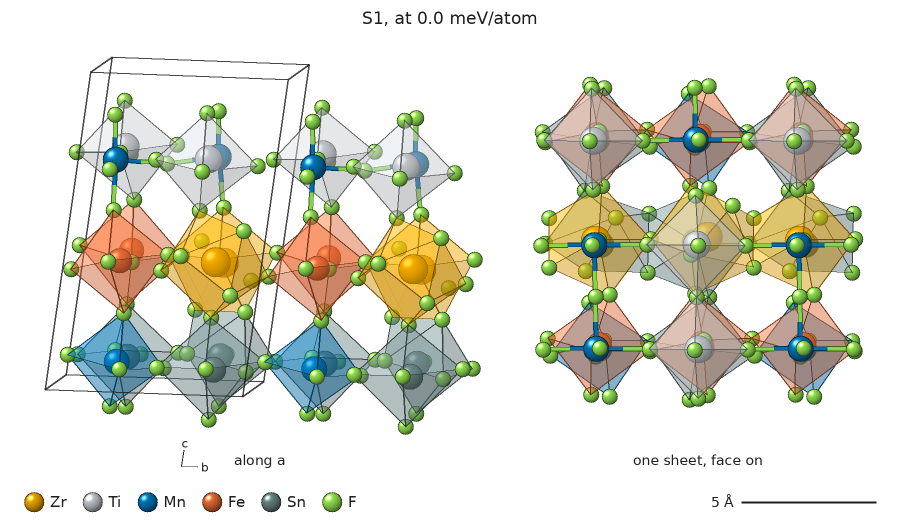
S1, at 0.0 meV/atom, seen along a (left) and as one sheet, face on (right), with its conventional cell outlined. Polyhedra are drawn round Zr, Ti, Mn, Fe and Sn where four to nine neighbours enclose it.

S2, with 56 atoms in the cell that was calculated:
P1; a 7.619, b 8.609, c 12.264, α 78.1, β 81.9, γ 64.6
Zr 0.890 0.757 0.416
Zr 0.354 0.745 0.387
Ti 0.071 0.140 0.727
Ti 0.322 0.637 0.724
Mn 0.654 0.307 0.079
Mn 0.580 0.135 0.709
Mn 0.822 0.637 0.727
Fe 0.109 0.248 0.403
Fe 0.613 0.246 0.394
Sn 0.156 0.309 0.072
Sn 0.872 0.819 0.077
Sn 0.420 0.801 0.096
F 0.667 0.304 0.939
F 0.289 0.611 0.867
F 0.097 0.215 0.561
F 0.838 0.145 0.694
F 0.866 0.770 0.239
F 0.949 0.377 0.733
F 0.877 0.213 0.402
F 0.070 0.554 0.086
F 0.832 0.634 0.572
F 0.574 0.182 0.551
F 0.144 0.806 0.092
F 0.427 0.833 0.940
F 0.051 0.090 0.870
F 0.258 0.998 0.419
F 0.561 0.639 0.727
F 0.082 0.870 0.320
F 0.693 0.887 0.705
F 0.414 0.895 0.237
F 0.814 0.070 0.104
F 0.692 0.014 0.366
F 0.618 0.748 0.407
F 0.876 0.347 0.064
F 0.199 0.342 0.917
F 0.817 0.608 0.870
F 0.964 0.493 0.388
F 0.315 0.141 0.717
F 0.712 0.661 0.115
F 0.446 0.405 0.704
F 0.646 0.307 0.231
F 0.501 0.532 0.056
F 0.547 0.480 0.415
F 0.348 0.279 0.378
F 0.587 0.959 0.058
F 0.922 0.842 0.923
F 0.574 0.106 0.851
F 0.931 0.880 0.517
F 0.087 0.636 0.702
F 0.116 0.266 0.234
F 0.195 0.895 0.711
F 0.392 0.637 0.238
F 0.214 0.064 0.076
F 0.353 0.705 0.559
F 0.184 0.603 0.443
F 0.427 0.268 0.105
Zr has 8 F at 1.92–2.19 Å; Ti has 6 F at 1.72–2.01 Å; Mn has 5 or 6 F at 1.70–2.01 Å (uncounted ones from 2.09); Fe has 6 F at 1.89–2.04 Å; Sn has 6 or 7 F at 1.86–2.18 Å (uncounted ones from 2.26).
Volume 12.68 Å³/atom. Energy +0.4 meV/atom.
By those neighbours, the Zr polyhedra share corners and edges with one another and form chains; the Ti polyhedra share corners with one another and form isolated groups; the Mn polyhedra share corners with one another and form isolated groups; the Fe polyhedra share corners with one another and form chains; the Sn polyhedra share corners and edges with one another and form sheets. All the bonds between cations and anions together form sheets.

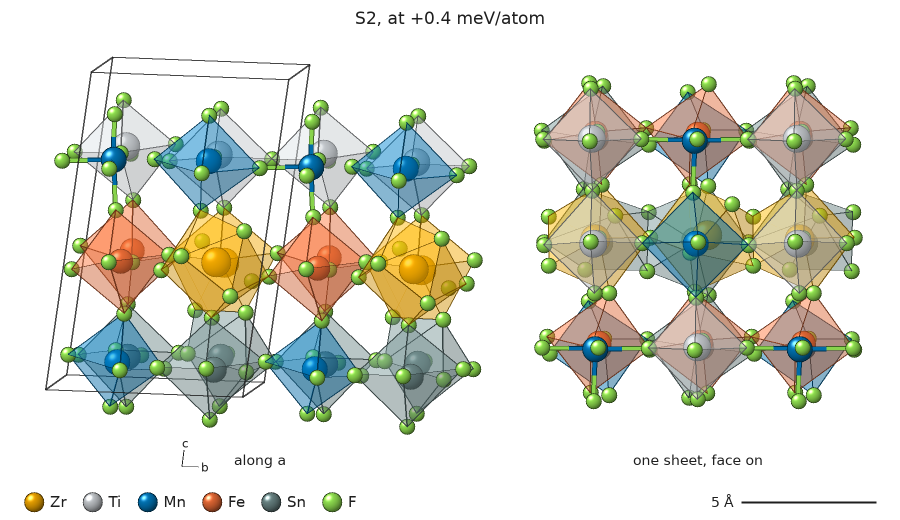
S2, at +0.4 meV/atom, seen along a (left) and as one sheet, face on (right), with its conventional cell outlined. Polyhedra are drawn round Zr, Ti, Mn, Fe and Sn where four to nine neighbours enclose it.

S3, with 56 atoms in the cell that was calculated:
P1; a 7.638, b 8.603, c 12.144, α 78.6, β 81.7, γ 64.8
Zr 0.890 0.755 0.413
Zr 0.355 0.742 0.388
Ti 0.658 0.305 0.068
Ti 0.157 0.304 0.070
Mn 0.073 0.143 0.718
Mn 0.569 0.152 0.714
Mn 0.320 0.645 0.720
Fe 0.109 0.245 0.400
Fe 0.614 0.242 0.395
Sn 0.881 0.806 0.073
Sn 0.821 0.639 0.738
Sn 0.423 0.799 0.094
F 0.698 0.307 0.925
F 0.282 0.605 0.864
F 0.068 0.224 0.560
F 0.837 0.147 0.713
F 0.875 0.765 0.236
F 0.952 0.381 0.735
F 0.879 0.213 0.389
F 0.071 0.545 0.081
F 0.819 0.635 0.575
F 0.598 0.172 0.554
F 0.149 0.804 0.088
F 0.433 0.834 0.937
F 0.073 0.092 0.861
F 0.256 0.994 0.423
F 0.565 0.642 0.741
F 0.082 0.867 0.322
F 0.693 0.894 0.717
F 0.409 0.895 0.236
F 0.817 0.062 0.097
F 0.693 0.009 0.365
F 0.620 0.744 0.404
F 0.892 0.335 0.079
F 0.177 0.342 0.926
F 0.823 0.594 0.895
F 0.966 0.492 0.388
F 0.307 0.151 0.705
F 0.713 0.656 0.118
F 0.454 0.397 0.698
F 0.627 0.298 0.230
F 0.504 0.536 0.054
F 0.545 0.477 0.415
F 0.349 0.272 0.392
F 0.595 0.949 0.058
F 0.921 0.847 0.917
F 0.540 0.127 0.858
F 0.922 0.877 0.520
F 0.075 0.643 0.699
F 0.140 0.266 0.234
F 0.185 0.920 0.700
F 0.391 0.636 0.237
F 0.222 0.072 0.074
F 0.362 0.702 0.562
F 0.182 0.604 0.448
F 0.419 0.272 0.082
Zr has 8 F at 1.92–2.16 Å; Ti has 6 F at 1.71–1.94 Å; Mn has 5 or 6 F at 1.71–2.03 Å (uncounted ones from 2.12); Fe has 6 F at 1.90–1.98 Å; Sn has 6 to 8 F at 1.86–2.21 Å.
Volume 12.61 Å³/atom. Energy +1.1 meV/atom.
By those neighbours, the Zr polyhedra share corners and edges with one another and form chains; the Ti polyhedra share corners with one another and form chains; the Mn polyhedra share corners with one another and form chains; the Fe polyhedra share corners with one another and form chains; the Sn polyhedra share corners and edges with one another and form isolated groups and chains. All the bonds between cations and anions together form sheets.

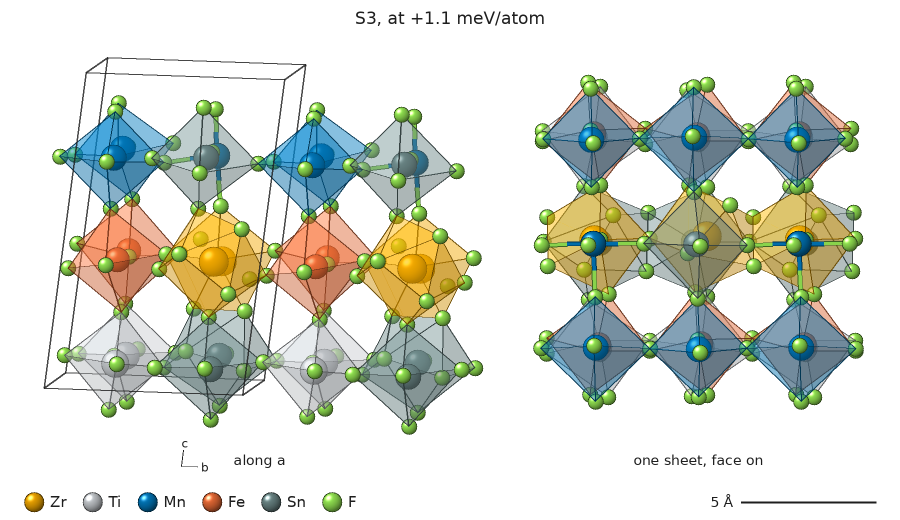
S3, at +1.1 meV/atom, seen along a (left) and as one sheet, face on (right), with its conventional cell outlined. Polyhedra are drawn round Zr, Ti, Mn, Fe and Sn where four to nine neighbours enclose it.

S4, with 56 atoms in the cell that was calculated:
P1; a 7.630, b 8.565, c 12.317, α 78.1, β 81.8, γ 64.9
Zr 0.890 0.753 0.415
Zr 0.354 0.741 0.388
Ti 0.821 0.634 0.733
Ti 0.571 0.144 0.717
Mn 0.071 0.142 0.717
Mn 0.316 0.651 0.716
Mn 0.155 0.307 0.082
Fe 0.108 0.244 0.401
Fe 0.612 0.240 0.397
Sn 0.887 0.804 0.079
Sn 0.656 0.308 0.070
Sn 0.423 0.806 0.097
F 0.680 0.316 0.916
F 0.289 0.610 0.858
F 0.086 0.222 0.560
F 0.811 0.151 0.694
F 0.875 0.764 0.240
F 0.941 0.393 0.732
F 0.875 0.210 0.400
F 0.080 0.540 0.092
F 0.822 0.640 0.571
F 0.581 0.168 0.552
F 0.151 0.808 0.091
F 0.434 0.853 0.942
F 0.057 0.092 0.860
F 0.257 0.992 0.424
F 0.577 0.639 0.729
F 0.084 0.867 0.321
F 0.700 0.887 0.713
F 0.406 0.901 0.237
F 0.834 0.060 0.100
F 0.693 0.010 0.364
F 0.619 0.744 0.403
F 0.900 0.349 0.071
F 0.189 0.349 0.942
F 0.813 0.604 0.876
F 0.964 0.490 0.389
F 0.337 0.135 0.710
F 0.715 0.658 0.117
F 0.450 0.386 0.703
F 0.642 0.303 0.230
F 0.488 0.555 0.053
F 0.545 0.474 0.416
F 0.349 0.274 0.381
F 0.602 0.956 0.066
F 0.922 0.832 0.924
F 0.563 0.105 0.859
F 0.929 0.879 0.516
F 0.063 0.640 0.704
F 0.119 0.262 0.237
F 0.189 0.903 0.700
F 0.397 0.637 0.239
F 0.218 0.083 0.076
F 0.362 0.691 0.559
F 0.183 0.600 0.445
F 0.407 0.270 0.102
Zr has 8 F at 1.93–2.18 Å; Ti has 6 F at 1.71–2.01 Å; Mn has 5 or 6 F at 1.70–2.01 Å (uncounted ones from 2.09); Fe has 6 F at 1.89–2.02 Å; Sn has 6 to 8 F at 1.86–2.21 Å.
Volume 12.71 Å³/atom. Energy +2.2 meV/atom.
By those neighbours, the Zr polyhedra share corners and edges with one another and form chains; the Ti polyhedra share corners with one another and form isolated groups; the Mn polyhedra share corners with one another and form isolated groups; the Fe polyhedra share corners with one another and form chains; the Sn polyhedra share corners and edges with one another and form sheets. All the bonds between cations and anions together form sheets.

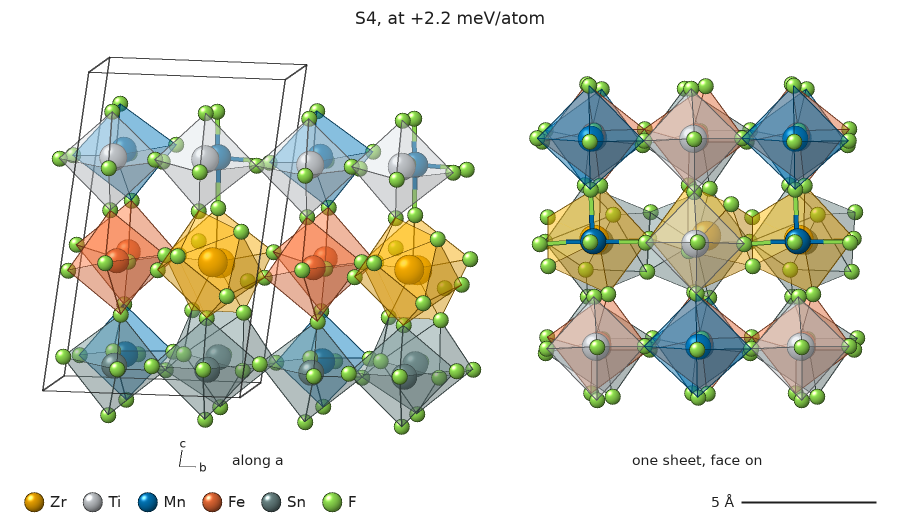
S4, at +2.2 meV/atom, seen along a (left) and as one sheet, face on (right), with its conventional cell outlined. Polyhedra are drawn round Zr, Ti, Mn, Fe and Sn where four to nine neighbours enclose it.

S5, with 56 atoms in the cell that was calculated:
P1; a 7.643, b 8.570, c 12.212, α 78.3, β 81.9, γ 65.0
Zr 0.890 0.755 0.416
Zr 0.355 0.743 0.387
Ti 0.073 0.138 0.727
Ti 0.157 0.307 0.073
Mn 0.822 0.635 0.730
Mn 0.576 0.136 0.714
Mn 0.321 0.643 0.717
Fe 0.109 0.245 0.401
Fe 0.614 0.242 0.397
Sn 0.882 0.807 0.076
Sn 0.657 0.308 0.067
Sn 0.422 0.801 0.095
F 0.689 0.312 0.912
F 0.290 0.606 0.860
F 0.083 0.210 0.561
F 0.833 0.142 0.708
F 0.872 0.763 0.239
F 0.956 0.378 0.732
F 0.877 0.213 0.395
F 0.073 0.547 0.085
F 0.828 0.637 0.574
F 0.589 0.177 0.555
F 0.149 0.806 0.092
F 0.426 0.852 0.938
F 0.068 0.092 0.871
F 0.259 0.995 0.419
F 0.550 0.647 0.728
F 0.084 0.867 0.320
F 0.700 0.881 0.713
F 0.411 0.896 0.235
F 0.832 0.060 0.101
F 0.693 0.012 0.365
F 0.619 0.746 0.405
F 0.894 0.349 0.071
F 0.191 0.345 0.930
F 0.818 0.602 0.874
F 0.965 0.490 0.391
F 0.317 0.143 0.709
F 0.712 0.657 0.114
F 0.440 0.416 0.703
F 0.638 0.305 0.229
F 0.484 0.553 0.050
F 0.546 0.477 0.416
F 0.350 0.275 0.387
F 0.599 0.955 0.062
F 0.925 0.844 0.921
F 0.549 0.114 0.857
F 0.929 0.882 0.517
F 0.092 0.640 0.701
F 0.126 0.269 0.236
F 0.194 0.893 0.712
F 0.396 0.635 0.238
F 0.218 0.075 0.077
F 0.355 0.704 0.560
F 0.183 0.602 0.445
F 0.414 0.269 0.097
Zr has 8 F at 1.92–2.18 Å; Ti has 6 F at 1.72–1.99 Å; Mn has 5 or 6 F at 1.70–2.06 Å; Fe has 6 F at 1.90–2.02 Å; Sn has 6 to 8 F at 1.86–2.21 Å.
Volume 12.65 Å³/atom. Energy +2.2 meV/atom.
By those neighbours, the Zr polyhedra share corners and edges with one another and form chains; no two Ti share an anion; the Mn polyhedra share corners with one another and form chains; the Fe polyhedra share corners with one another and form chains; the Sn polyhedra share corners and edges with one another and form sheets. All the bonds between cations and anions together form sheets.

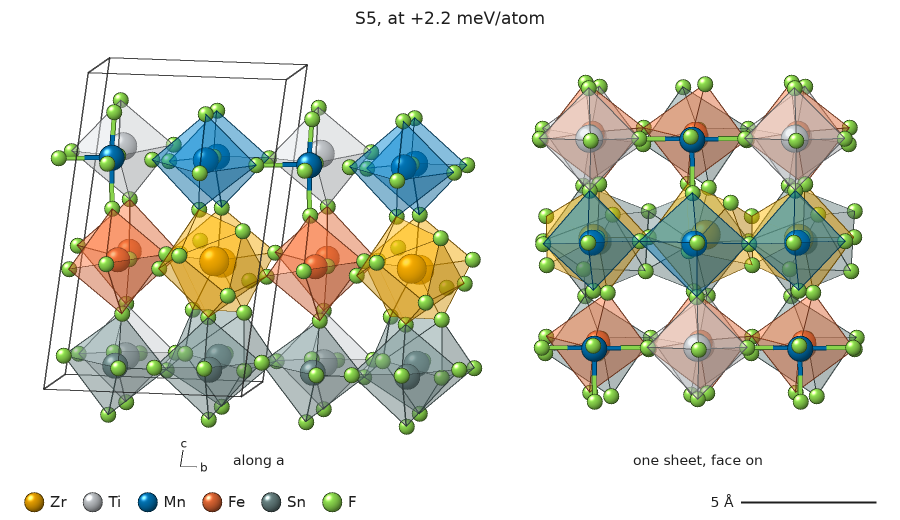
S5, at +2.2 meV/atom, seen along a (left) and as one sheet, face on (right), with its conventional cell outlined. Polyhedra are drawn round Zr, Ti, Mn, Fe and Sn where four to nine neighbours enclose it.

S6, with 56 atoms in the cell that was calculated:
P1; a 5.285, b 9.705, c 14.921, α 95.5, β 99.6, γ 99.3
Zr 0.643 0.371 0.128
Zr 0.554 0.792 0.177
Ti 0.840 0.759 0.685
Ti 0.854 0.214 0.801
Mn 0.101 0.026 0.495
Mn 0.074 0.072 0.112
Mn 0.250 0.518 0.318
Fe 0.808 0.525 0.482
Fe 0.124 0.532 0.973
Sn 0.571 0.150 0.335
Sn 0.665 0.798 0.925
Sn 0.327 0.385 0.646
F 0.033 0.300 0.700
F 0.776 0.988 0.148
F 0.146 0.163 0.844
F 0.236 0.138 0.255
F 0.704 0.816 0.798
F 0.982 0.461 0.212
F 0.994 0.410 0.864
F 0.905 0.130 0.409
F 0.902 0.224 0.093
F 0.656 0.339 0.406
F 0.706 0.065 0.723
F 0.595 0.450 0.573
F 0.731 0.226 0.238
F 0.835 0.450 0.027
F 0.685 0.185 0.890
F 0.572 0.314 0.735
F 0.386 0.078 0.428
F 0.441 0.401 0.230
F 0.268 0.208 0.565
F 0.335 0.407 0.028
F 0.075 0.438 0.546
F 0.377 0.179 0.088
F 0.537 0.765 0.621
F 0.627 0.582 0.150
F 0.382 0.893 0.922
F 0.993 0.588 0.394
F 0.904 0.607 0.732
F 0.888 0.794 0.245
F 0.927 0.966 0.977
F 0.515 0.590 0.422
F 0.921 0.671 0.922
F 0.976 0.875 0.422
F 0.381 0.561 0.718
F 0.854 0.011 0.556
F 0.358 0.684 0.266
F 0.696 0.766 0.055
F 0.405 0.617 0.912
F 0.100 0.898 0.715
F 0.170 0.362 0.364
F 0.554 0.951 0.287
F 0.934 0.688 0.571
F 0.259 0.925 0.130
F 0.305 0.951 0.566
F 0.233 0.669 0.079
Zr has 8 F at 1.88–2.30 Å; Ti has 5 or 6 F at 1.73–2.08 Å, not counting any longer bonds; Mn has 5 or 6 F at 1.69–2.16 Å (uncounted ones from 2.14); Fe has 6 F at 1.85–2.02 Å; Sn has 6 F at 1.88–2.02 Å.
Volume 13.20 Å³/atom. Energy +2.7 meV/atom.
By those neighbours, the Zr polyhedra share corners with one another and form isolated groups; no two Ti share an anion; no two Mn share an anion; no two Fe share an anion; no two Sn share an anion. All the bonds between cations and anions together form a three-dimensional network.

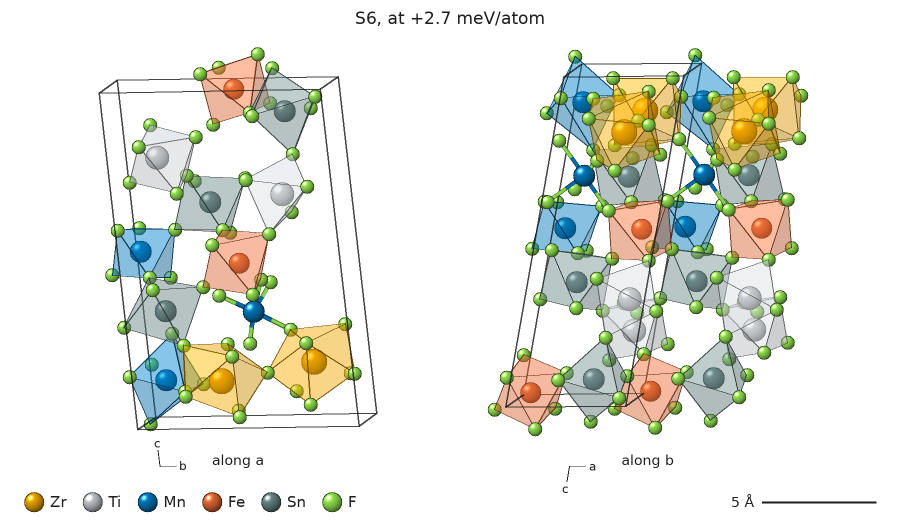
S6, at +2.7 meV/atom, seen along a (left) and along b (right), with its conventional cell outlined. Polyhedra are drawn round Zr, Ti, Mn, Fe and Sn where four to nine neighbours enclose it.

S7, with 56 atoms in the cell that was calculated:
P1; a 5.286, b 9.755, c 14.833, α 81.9, β 80.0, γ 81.3
Zr 0.497 0.370 0.873
Zr 0.639 0.789 0.822
Ti 0.370 0.011 0.499
Ti 0.862 0.752 0.317
Mn 0.921 0.234 0.201
Mn 0.051 0.072 0.887
Mn 0.076 0.514 0.683
Fe 0.674 0.522 0.519
Fe 0.870 0.536 0.026
Sn 0.754 0.147 0.664
Sn 0.283 0.801 0.078
Sn 0.310 0.384 0.354
F 0.666 0.319 0.297
F 0.376 0.986 0.846
F 0.678 0.201 0.147
F 0.015 0.138 0.744
F 0.105 0.813 0.205
F 0.235 0.456 0.790
F 0.901 0.419 0.138
F 0.485 0.108 0.599
F 0.210 0.220 0.910
F 0.726 0.335 0.593
F 0.939 0.078 0.270
F 0.965 0.436 0.427
F 0.509 0.225 0.763
F 0.209 0.449 0.974
F 0.169 0.181 0.117
F 0.168 0.289 0.270
F 0.019 0.100 0.562
F 0.791 0.402 0.770
F 0.349 0.214 0.440
F 0.708 0.409 0.973
F 0.447 0.461 0.449
F 0.728 0.181 0.912
F 0.108 0.750 0.383
F 0.530 0.582 0.852
F 0.555 0.898 0.088
F 0.412 0.581 0.610
F 0.801 0.609 0.269
F 0.381 0.789 0.749
F 0.073 0.964 0.023
F 0.917 0.585 0.577
F 0.029 0.674 0.076
F 0.318 0.861 0.574
F 0.296 0.553 0.275
F 0.700 0.974 0.456
F 0.922 0.679 0.734
F 0.392 0.772 0.946
F 0.534 0.623 0.088
F 0.628 0.889 0.291
F 0.188 0.359 0.635
F 0.755 0.946 0.711
F 0.657 0.687 0.433
F 0.876 0.926 0.871
F 0.228 0.986 0.408
F 0.870 0.667 0.919
Zr has 8 F at 1.88–2.30 Å; Ti has 5 or 6 F at 1.72–2.08 Å, not counting any longer bonds; Mn has 5 or 6 F at 1.71–2.17 Å (uncounted ones from 2.13); Fe has 6 F at 1.85–2.04 Å; Sn has 6 F at 1.87–2.02 Å.
Volume 13.20 Å³/atom. Energy +3.7 meV/atom.
By those neighbours, the Zr polyhedra share corners with one another and form isolated groups; no two Ti share an anion; no two Mn share an anion; no two Fe share an anion; no two Sn share an anion. All the bonds between cations and anions together form a three-dimensional network.

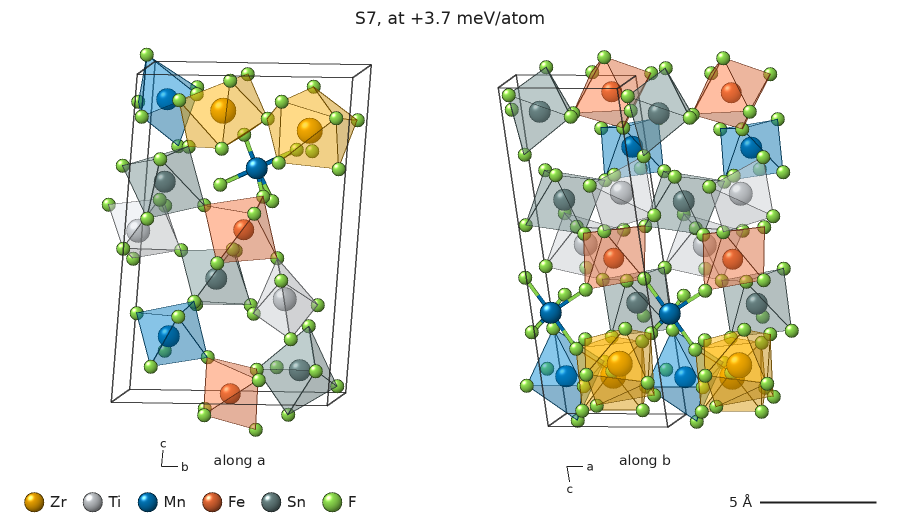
S7, at +3.7 meV/atom, seen along a (left) and along b (right), with its conventional cell outlined. Polyhedra are drawn round Zr, Ti, Mn, Fe and Sn where four to nine neighbours enclose it.

S8, with 56 atoms in the cell that was calculated:
P1; a 5.342, b 9.852, c 14.744, α 95.6, β 99.6, γ 99.6
Zr 0.644 0.380 0.125
Zr 0.556 0.788 0.176
Ti 0.833 0.754 0.691
Ti 0.849 0.214 0.804
Mn 0.096 0.025 0.496
Mn 0.662 0.783 0.922
Mn 0.251 0.516 0.318
Fe 0.810 0.522 0.485
Fe 0.122 0.539 0.970
Sn 0.572 0.149 0.334
Sn 0.074 0.069 0.105
Sn 0.324 0.380 0.647
F 0.034 0.296 0.702
F 0.771 0.995 0.154
F 0.138 0.166 0.852
F 0.235 0.135 0.242
F 0.711 0.813 0.801
F 0.981 0.463 0.212
F 0.982 0.409 0.864
F 0.896 0.128 0.410
F 0.911 0.233 0.092
F 0.651 0.335 0.405
F 0.707 0.066 0.726
F 0.590 0.442 0.572
F 0.723 0.228 0.236
F 0.830 0.452 0.025
F 0.678 0.188 0.895
F 0.569 0.310 0.735
F 0.361 0.080 0.420
F 0.438 0.403 0.226
F 0.266 0.204 0.565
F 0.330 0.410 0.031
F 0.070 0.429 0.546
F 0.393 0.181 0.082
F 0.543 0.762 0.619
F 0.643 0.588 0.150
F 0.424 0.883 0.920
F 0.994 0.580 0.396
F 0.900 0.602 0.734
F 0.894 0.803 0.244
F 0.946 0.981 0.981
F 0.517 0.582 0.423
F 0.924 0.675 0.927
F 0.964 0.875 0.423
F 0.381 0.556 0.717
F 0.859 0.012 0.561
F 0.368 0.682 0.269
F 0.688 0.780 0.054
F 0.400 0.607 0.916
F 0.097 0.889 0.713
F 0.171 0.357 0.359
F 0.542 0.953 0.286
F 0.932 0.679 0.574
F 0.269 0.919 0.126
F 0.309 0.951 0.564
F 0.235 0.663 0.085
Zr has 8 F at 1.89–2.37 Å; Ti has 5 or 6 F at 1.73–2.10 Å, not counting any longer bonds; Mn has 5 or 6 F at 1.69–2.06 Å (uncounted ones from 2.15); Fe has 6 F at 1.85–2.06 Å; Sn has 6 F at 1.88–2.05 Å.
Volume 13.36 Å³/atom. Energy +5.3 meV/atom.
By those neighbours, the Zr polyhedra share corners with one another and form isolated groups; no two Ti share an anion; no two Mn share an anion; no two Fe share an anion; the Sn polyhedra share corners with one another and form isolated groups. All the bonds between cations and anions together form a three-dimensional network.

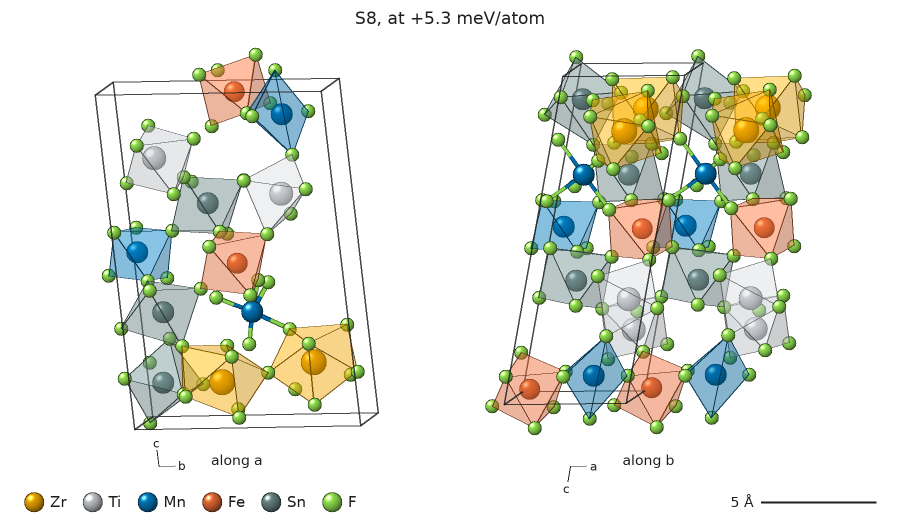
S8, at +5.3 meV/atom, seen along a (left) and along b (right), with its conventional cell outlined. Polyhedra are drawn round Zr, Ti, Mn, Fe and Sn where four to nine neighbours enclose it.

S9, with 56 atoms in the cell that was calculated:
P1; a 7.579, b 9.945, c 10.136, α 89.3, β 89.9, γ 68.4
Zr 0.847 0.141 0.378
Zr 0.481 0.355 0.886
Ti 0.448 0.916 0.643
Ti 0.911 0.012 0.000
Mn 0.943 0.434 0.863
Mn 0.382 0.074 0.369
Mn 0.875 0.587 0.131
Fe 0.920 0.485 0.495
Fe 0.412 0.005 0.006
Sn 0.984 0.842 0.586
Sn 0.347 0.648 0.098
Sn 0.419 0.485 0.499
F 0.436 0.000 0.186
F 0.939 0.498 0.315
F 0.428 0.808 0.006
F 0.385 0.203 0.981
F 0.902 0.490 0.691
F 0.404 0.991 0.812
F 0.897 0.685 0.513
F 0.936 0.291 0.491
F 0.307 0.251 0.316
F 0.762 0.305 0.265
F 0.288 0.776 0.240
F 0.791 0.760 0.191
F 0.027 0.255 0.820
F 0.562 0.204 0.762
F 0.035 0.741 0.747
F 0.534 0.733 0.688
F 0.639 0.057 0.373
F 0.128 0.583 0.122
F 0.701 0.438 0.868
F 0.626 0.581 0.136
F 0.185 0.433 0.852
F 0.699 0.912 0.640
F 0.132 0.074 0.355
F 0.200 0.916 0.635
F 0.073 0.824 0.024
F 0.938 0.009 0.829
F 0.444 0.467 0.692
F 0.595 0.286 0.487
F 0.245 0.686 0.525
F 0.383 0.511 0.314
F 0.881 0.043 0.187
F 0.733 0.207 0.985
F 0.877 0.063 0.575
F 0.355 0.107 0.571
F 0.465 0.884 0.455
F 0.977 0.894 0.401
F 0.455 0.422 0.080
F 0.969 0.397 0.042
F 0.853 0.620 0.923
F 0.358 0.597 0.911
F 0.693 0.959 0.990
F 0.194 0.430 0.524
F 0.132 0.063 0.019
F 0.641 0.545 0.491
Zr has 8 F at 1.89–2.30 Å; Ti has 6 F at 1.74–1.93 Å; Mn has 5 or 6 F at 1.72–2.03 Å (uncounted ones from 2.08); Fe has 6 F at 1.83–2.02 Å; Sn has 6 or 7 F at 1.87–2.12 Å.
Volume 12.69 Å³/atom. Energy +6.9 meV/atom.
By those neighbours, no two Zr share an anion; no two Ti share an anion; the Mn polyhedra share corners with one another and form isolated groups; no two Fe share an anion; the Sn polyhedra share corners with one another and form isolated groups. All the bonds between cations and anions together form a three-dimensional network.

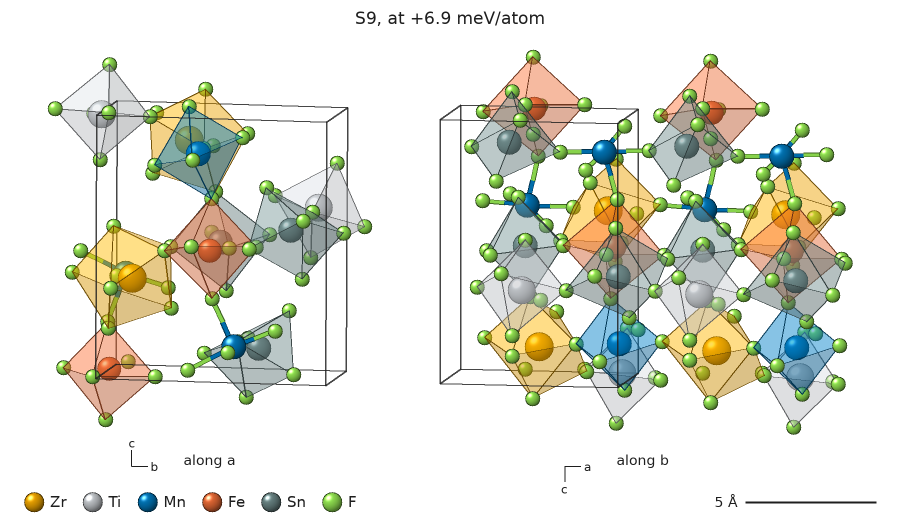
S9, at +6.9 meV/atom, seen along a (left) and along b (right), with its conventional cell outlined. Polyhedra are drawn round Zr, Ti, Mn, Fe and Sn where four to nine neighbours enclose it.

S10, with 56 atoms in the cell that was calculated:
P1; a 7.574, b 9.953, c 10.154, α 89.9, β 89.9, γ 68.4
Zr 0.155 0.858 0.384
Zr 0.521 0.642 0.880
Ti 0.549 0.082 0.642
Ti 0.583 0.516 0.502
Mn 0.059 0.565 0.863
Mn 0.621 0.927 0.369
Mn 0.124 0.410 0.133
Fe 0.083 0.511 0.497
Fe 0.588 0.990 0.005
Sn 0.014 0.157 0.593
Sn 0.656 0.345 0.088
Sn 0.090 0.985 0.999
F 0.559 0.000 0.184
F 0.074 0.497 0.316
F 0.576 0.186 0.002
F 0.613 0.793 0.982
F 0.096 0.511 0.691
F 0.605 0.004 0.810
F 0.108 0.312 0.516
F 0.062 0.708 0.490
F 0.701 0.751 0.315
F 0.238 0.702 0.265
F 0.703 0.237 0.244
F 0.205 0.235 0.190
F 0.978 0.745 0.821
F 0.431 0.802 0.765
F 0.961 0.268 0.746
F 0.463 0.263 0.689
F 0.365 0.939 0.376
F 0.869 0.418 0.128
F 0.302 0.558 0.866
F 0.374 0.412 0.129
F 0.816 0.569 0.853
F 0.300 0.084 0.644
F 0.869 0.931 0.353
F 0.795 0.086 0.629
F 0.917 0.186 0.023
F 0.049 0.002 0.815
F 0.560 0.541 0.691
F 0.410 0.706 0.490
F 0.750 0.324 0.528
F 0.610 0.503 0.332
F 0.122 0.966 0.190
F 0.269 0.785 0.986
F 0.123 0.934 0.578
F 0.647 0.892 0.571
F 0.529 0.116 0.454
F 0.025 0.107 0.408
F 0.546 0.570 0.075
F 0.034 0.601 0.041
F 0.145 0.379 0.924
F 0.644 0.400 0.903
F 0.312 0.046 0.982
F 0.804 0.565 0.521
F 0.865 0.929 0.024
F 0.366 0.461 0.500
Zr has 8 F at 1.89–2.32 Å; Ti has 6 F at 1.74–1.94 Å; Mn has 5 or 6 F at 1.72–2.03 Å (uncounted ones from 2.08); Fe has 6 F at 1.83–2.02 Å; Sn has 6 or 7 F at 1.87–2.17 Å.
Volume 12.71 Å³/atom. Energy +7.0 meV/atom.
By those neighbours, no two Zr share an anion; no two Ti share an anion; the Mn polyhedra share corners with one another and form isolated groups; no two Fe share an anion; the Sn polyhedra share corners with one another and form isolated groups. All the bonds between cations and anions together form a three-dimensional network.

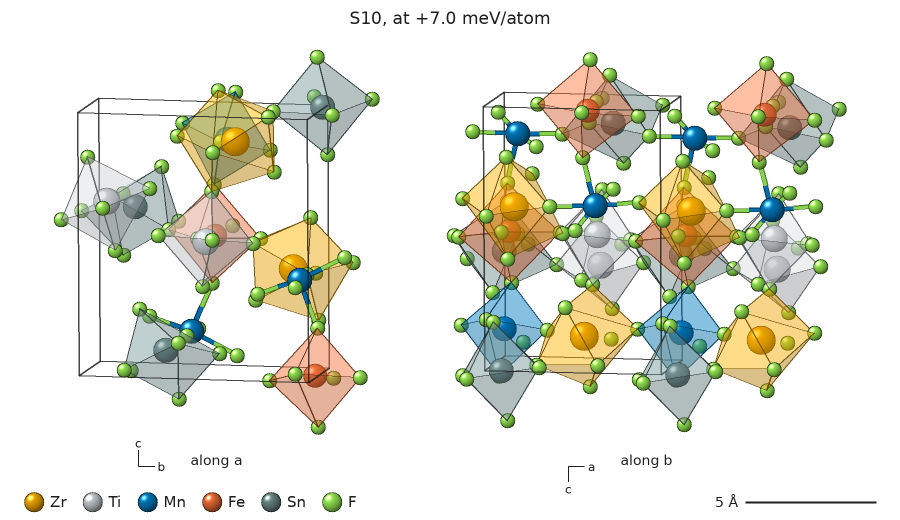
S10, at +7.0 meV/atom, seen along a (left) and along b (right), with its conventional cell outlined. Polyhedra are drawn round Zr, Ti, Mn, Fe and Sn where four to nine neighbours enclose it.

S11, with 56 atoms in the cell that was calculated:
P1; a 7.588, b 9.926, c 10.116, α 89.6, β 90.0, γ 68.6
Zr 0.016 0.145 0.611
Zr 0.650 0.358 0.119
Ti 0.555 0.064 0.638
Ti 0.591 0.490 0.498
Mn 0.047 0.591 0.865
Mn 0.623 0.909 0.364
Mn 0.113 0.435 0.135
Fe 0.094 0.492 0.501
Fe 0.576 0.011 0.008
Sn 0.148 0.854 0.394
Sn 0.516 0.654 0.909
Sn 0.079 0.011 0.000
F 0.549 0.006 0.188
F 0.192 0.254 0.177
F 0.559 0.208 0.010
F 0.594 0.815 0.992
F 0.103 0.503 0.683
F 0.601 0.005 0.814
F 0.118 0.292 0.513
F 0.072 0.689 0.482
F 0.703 0.737 0.301
F 0.224 0.721 0.256
F 0.730 0.196 0.234
F 0.135 0.399 0.956
F 0.969 0.766 0.807
F 0.458 0.766 0.754
F 0.944 0.295 0.737
F 0.470 0.248 0.675
F 0.368 0.918 0.378
F 0.870 0.441 0.132
F 0.305 0.579 0.871
F 0.356 0.429 0.143
F 0.795 0.591 0.864
F 0.307 0.066 0.651
F 0.872 0.916 0.354
F 0.803 0.062 0.631
F 0.904 0.212 0.016
F 0.049 0.032 0.808
F 0.569 0.496 0.670
F 0.432 0.675 0.474
F 0.765 0.293 0.515
F 0.618 0.456 0.309
F 0.115 0.989 0.186
F 0.253 0.812 0.978
F 0.139 0.902 0.582
F 0.649 0.875 0.570
F 0.532 0.098 0.451
F 0.038 0.079 0.416
F 0.529 0.598 0.095
F 0.079 0.487 0.307
F 0.028 0.621 0.073
F 0.630 0.429 0.923
F 0.301 0.070 0.975
F 0.813 0.538 0.499
F 0.854 0.954 0.013
F 0.372 0.436 0.479
Zr has 8 F at 1.89–2.27 Å; Ti has 6 F at 1.74–1.94 Å; Mn has 5 or 6 F at 1.72–2.02 Å (uncounted ones from 2.10); Fe has 6 F at 1.83–2.01 Å; Sn has 6 or 7 F at 1.87–2.16 Å.
Volume 12.67 Å³/atom. Energy +7.5 meV/atom.
By those neighbours, no two Zr share an anion; no two Ti share an anion; the Mn polyhedra share corners with one another and form isolated groups; no two Fe share an anion; the Sn polyhedra share corners with one another and form isolated groups. All the bonds between cations and anions together form a three-dimensional network.

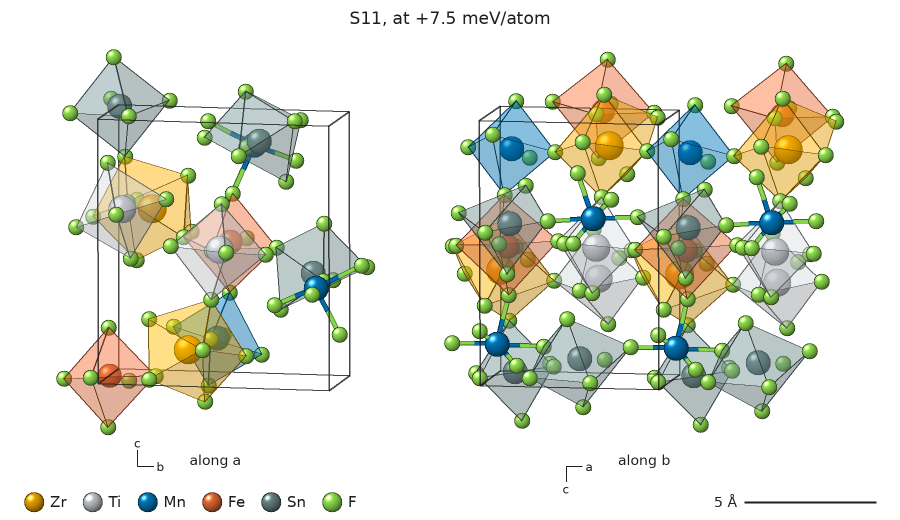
S11, at +7.5 meV/atom, seen along a (left) and along b (right), with its conventional cell outlined. Polyhedra are drawn round Zr, Ti, Mn, Fe and Sn where four to nine neighbours enclose it.

S12, with 56 atoms in the cell that was calculated:
P1; a 7.696, b 10.016, c 10.104, α 90.9, β 112.1, γ 90.3
Zr 0.988 0.607 0.152
Zr 0.484 0.892 0.647
Ti 0.452 0.628 0.074
Ti 0.868 0.357 0.910
Mn 0.912 0.514 0.498
Mn 0.417 0.991 0.997
Mn 0.946 0.879 0.570
Fe 0.367 0.350 0.907
Fe 0.864 0.147 0.406
Sn 0.349 0.129 0.384
Sn 0.418 0.514 0.509
Sn 0.923 0.981 0.009
F 0.422 0.180 0.993
F 0.907 0.322 0.488
F 0.444 0.989 0.177
F 0.398 0.983 0.807
F 0.899 0.711 0.492
F 0.393 0.794 0.987
F 0.889 0.525 0.305
F 0.943 0.516 0.676
F 0.277 0.300 0.727
F 0.793 0.286 0.740
F 0.283 0.224 0.215
F 0.783 0.187 0.224
F 0.029 0.819 0.741
F 0.552 0.758 0.787
F 0.055 0.749 0.286
F 0.538 0.693 0.247
F 0.636 0.356 0.931
F 0.127 0.140 0.434
F 0.707 0.879 0.569
F 0.621 0.142 0.422
F 0.187 0.874 0.571
F 0.697 0.635 0.069
F 0.123 0.351 0.931
F 0.205 0.621 0.074
F 0.088 0.010 0.204
F 0.943 0.785 0.017
F 0.434 0.712 0.520
F 0.572 0.494 0.702
F 0.244 0.530 0.309
F 0.388 0.318 0.475
F 0.893 0.178 0.987
F 0.744 0.975 0.808
F 0.878 0.540 0.918
F 0.355 0.545 0.885
F 0.476 0.447 0.113
F 0.974 0.401 0.118
F 0.468 0.095 0.603
F 0.970 0.054 0.617
F 0.855 0.949 0.387
F 0.373 0.936 0.413
F 0.701 0.962 0.056
F 0.192 0.528 0.552
F 0.128 0.999 0.943
F 0.625 0.506 0.441
Zr has 8 F at 1.88–2.27 Å; Ti has 6 F at 1.73–2.00 Å; Mn has 6 F at 1.72–2.08 Å; Fe has 5 F at 1.75–1.99 Å; Sn has 6 F at 1.87–2.08 Å.
Volume 12.89 Å³/atom. Energy +7.5 meV/atom.
By those neighbours, no two Zr share an anion; no two Ti share an anion; the Mn polyhedra share corners with one another and form isolated groups; no two Fe share an anion; the Sn polyhedra share corners with one another and form isolated groups. All the bonds between cations and anions together form a three-dimensional network.

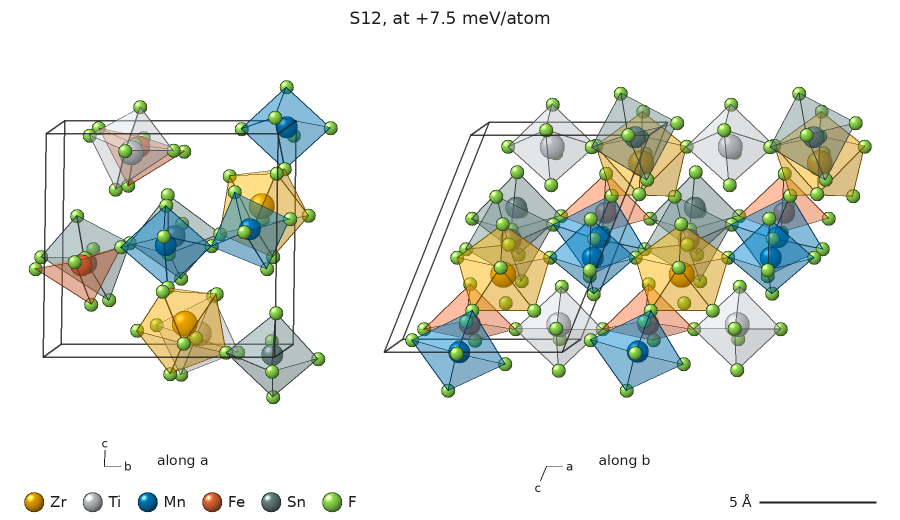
S12, at +7.5 meV/atom, seen along a (left) and along b (right), with its conventional cell outlined. Polyhedra are drawn round Zr, Ti, Mn, Fe and Sn.

S13, with 56 atoms in the cell that was calculated:
P1; a 7.593, b 9.884, c 10.127, α 89.3, β 89.8, γ 68.6
Zr 0.156 0.849 0.389
Zr 0.651 0.354 0.124
Ti 0.052 0.580 0.858
Ti 0.581 0.490 0.499
Mn 0.554 0.081 0.635
Mn 0.617 0.930 0.367
Mn 0.115 0.421 0.133
Fe 0.076 0.497 0.493
Fe 0.592 0.001 0.002
Sn 0.031 0.133 0.613
Sn 0.518 0.651 0.912
Sn 0.086 0.007 0.007
F 0.575 0.993 0.196
F 0.053 0.501 0.313
F 0.571 0.197 0.019
F 0.610 0.802 0.999
F 0.088 0.512 0.687
F 0.611 0.000 0.820
F 0.103 0.300 0.518
F 0.060 0.698 0.489
F 0.700 0.751 0.319
F 0.201 0.711 0.254
F 0.747 0.195 0.242
F 0.183 0.244 0.190
F 0.965 0.764 0.819
F 0.466 0.770 0.761
F 0.932 0.283 0.735
F 0.476 0.256 0.691
F 0.377 0.932 0.372
F 0.858 0.442 0.124
F 0.300 0.580 0.862
F 0.367 0.415 0.148
F 0.801 0.582 0.859
F 0.305 0.077 0.652
F 0.858 0.928 0.360
F 0.813 0.066 0.628
F 0.911 0.206 0.020
F 0.065 0.021 0.816
F 0.548 0.512 0.669
F 0.413 0.687 0.463
F 0.742 0.304 0.511
F 0.608 0.464 0.310
F 0.119 0.976 0.197
F 0.259 0.806 0.985
F 0.147 0.906 0.588
F 0.641 0.890 0.546
F 0.527 0.116 0.431
F 0.040 0.086 0.424
F 0.518 0.598 0.097
F 0.037 0.611 0.046
F 0.144 0.388 0.928
F 0.624 0.429 0.924
F 0.314 0.059 0.993
F 0.796 0.548 0.507
F 0.868 0.943 0.024
F 0.355 0.445 0.483
Zr has 8 F at 1.89–2.27 Å; Ti has 6 F at 1.74–1.93 Å; Mn has 5 or 6 F at 1.72–2.02 Å (uncounted ones from 2.09); Fe has 6 F at 1.83–2.01 Å; Sn has 6 or 7 F at 1.87–2.14 Å.
Volume 12.64 Å³/atom. Energy +7.7 meV/atom.
By those neighbours, no two Zr share an anion; no two Ti share an anion; the Mn polyhedra share corners with one another and form isolated groups; no two Fe share an anion; the Sn polyhedra share corners with one another and form isolated groups. All the bonds between cations and anions together form a three-dimensional network.

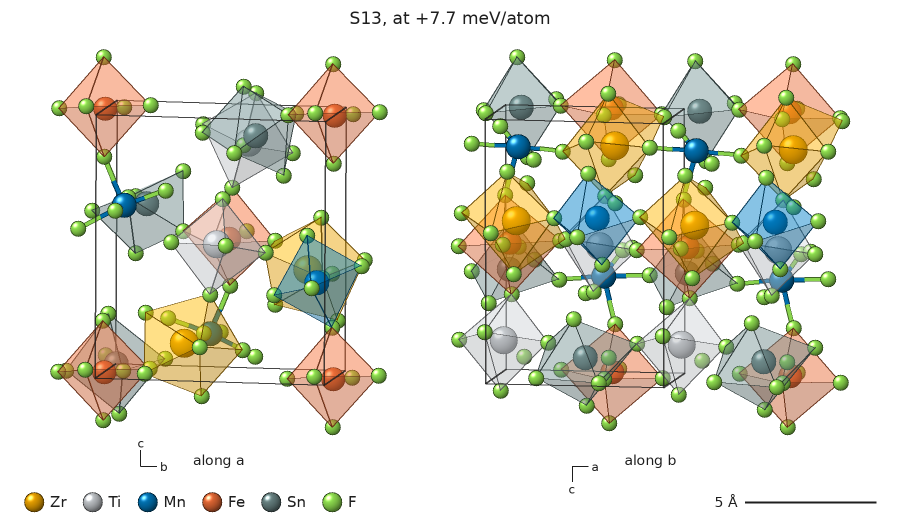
S13, at +7.7 meV/atom, seen along a (left) and along b (right), with its conventional cell outlined. Polyhedra are drawn round Zr, Ti, Mn, Fe and Sn where four to nine neighbours enclose it.

S14, with 56 atoms in the cell that was calculated:
P1; a 7.684, b 9.979, c 10.031, α 88.6, β 89.7, γ 68.7
Zr 0.980 0.846 0.602
Zr 0.474 0.351 0.886
Ti 0.443 0.924 0.632
Ti 0.860 0.094 0.355
Mn 0.908 0.497 0.508
Mn 0.938 0.427 0.872
Mn 0.367 0.082 0.359
Fe 0.407 0.993 0.998
Fe 0.872 0.588 0.141
Sn 0.354 0.626 0.114
Sn 0.413 0.490 0.503
Sn 0.909 0.991 0.980
F 0.414 0.006 0.182
F 0.917 0.505 0.315
F 0.431 0.801 0.003
F 0.389 0.191 0.978
F 0.891 0.504 0.704
F 0.390 0.000 0.799
F 0.883 0.692 0.518
F 0.937 0.317 0.511
F 0.285 0.258 0.302
F 0.787 0.263 0.280
F 0.265 0.785 0.225
F 0.787 0.772 0.182
F 0.015 0.254 0.815
F 0.554 0.207 0.756
F 0.047 0.709 0.743
F 0.523 0.745 0.686
F 0.638 0.062 0.353
F 0.133 0.565 0.129
F 0.697 0.432 0.875
F 0.625 0.574 0.143
F 0.179 0.425 0.862
F 0.688 0.924 0.633
F 0.111 0.071 0.351
F 0.195 0.927 0.622
F 0.074 0.797 0.002
F 0.927 0.980 0.785
F 0.431 0.475 0.701
F 0.565 0.295 0.486
F 0.239 0.691 0.525
F 0.385 0.524 0.309
F 0.890 0.015 0.175
F 0.738 0.191 0.972
F 0.868 0.080 0.540
F 0.350 0.115 0.552
F 0.461 0.890 0.444
F 0.968 0.882 0.398
F 0.468 0.400 0.086
F 0.966 0.380 0.048
F 0.854 0.611 0.943
F 0.361 0.586 0.924
F 0.680 0.944 0.968
F 0.187 0.445 0.521
F 0.131 0.049 0.994
F 0.623 0.558 0.496
Zr has 8 F at 1.88–2.24 Å; Ti has 6 F at 1.73–2.01 Å; Mn has 6 F at 1.71–2.05 Å; Fe has 5 or 6 F at 1.77–2.00 Å; Sn has 6 F at 1.88–2.15 Å.
Volume 12.79 Å³/atom. Energy +7.7 meV/atom.
By those neighbours, no two Zr share an anion; no two Ti share an anion; the Mn polyhedra share corners with one another and form isolated groups; no two Fe share an anion; the Sn polyhedra share corners with one another and form isolated groups. All the bonds between cations and anions together form a three-dimensional network.

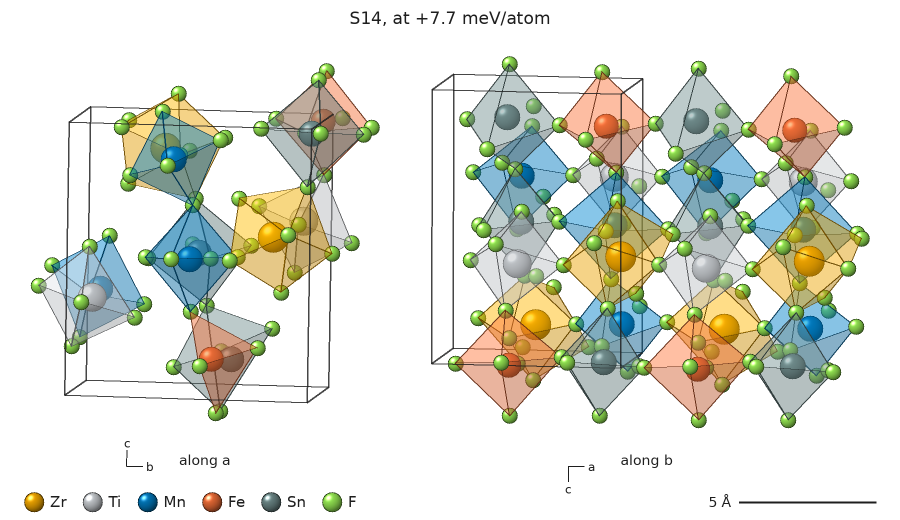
S14, at +7.7 meV/atom, seen along a (left) and along b (right), with its conventional cell outlined. Polyhedra are drawn round Zr, Ti, Mn, Fe and Sn.

S15, with 56 atoms in the cell that was calculated:
P1; a 7.893, b 8.730, c 11.930, α 75.5, β 76.9, γ 64.3
Zr 0.826 0.789 0.123
Zr 0.469 0.732 0.360
Ti 0.111 0.222 0.397
Ti 0.144 0.305 0.062
Mn 0.950 0.836 0.410
Mn 0.835 0.641 0.709
Mn 0.646 0.300 0.064
Fe 0.057 0.149 0.736
Fe 0.606 0.236 0.392
Sn 0.564 0.137 0.731
Sn 0.358 0.807 0.040
Sn 0.324 0.654 0.722
F 0.676 0.326 0.914
F 0.300 0.604 0.887
F 0.083 0.178 0.557
F 0.814 0.142 0.721
F 0.919 0.753 0.286
F 0.951 0.392 0.705
F 0.861 0.243 0.397
F 0.032 0.524 0.104
F 0.900 0.679 0.542
F 0.587 0.209 0.559
F 0.113 0.794 0.088
F 0.396 0.858 0.876
F 0.041 0.099 0.889
F 0.280 0.973 0.401
F 0.579 0.652 0.696
F 0.000 0.986 0.296
F 0.694 0.900 0.701
F 0.565 0.910 0.243
F 0.762 0.050 0.091
F 0.697 0.988 0.416
F 0.668 0.675 0.445
F 0.902 0.309 0.081
F 0.159 0.362 0.912
F 0.786 0.606 0.858
F 0.033 0.442 0.381
F 0.314 0.155 0.708
F 0.712 0.613 0.233
F 0.450 0.396 0.720
F 0.617 0.275 0.229
F 0.499 0.551 0.060
F 0.511 0.474 0.389
F 0.359 0.227 0.401
F 0.597 0.817 0.046
F 0.903 0.807 0.959
F 0.520 0.102 0.894
F 0.974 0.931 0.514
F 0.084 0.642 0.717
F 0.149 0.222 0.236
F 0.191 0.906 0.709
F 0.351 0.765 0.210
F 0.239 0.058 0.062
F 0.357 0.684 0.552
F 0.193 0.692 0.400
F 0.381 0.289 0.073
Zr has 8 F at 1.87–2.29 Å; Ti has 6 F at 1.71–2.03 Å; Mn has 4 or 6 F at 1.71–2.03 Å (uncounted ones from 2.11); Fe has 6 F at 1.76–2.06 Å; Sn has 6 F at 1.87–2.04 Å.
Volume 12.68 Å³/atom. Energy +7.7 meV/atom.
By those neighbours, the Zr polyhedra share edges with one another and form isolated groups; the Ti polyhedra share corners with one another and form isolated groups; the Mn polyhedra share corners with one another and form isolated groups; no two Fe share an anion; the Sn polyhedra share corners with one another and form isolated groups. All the bonds between cations and anions together form sheets.

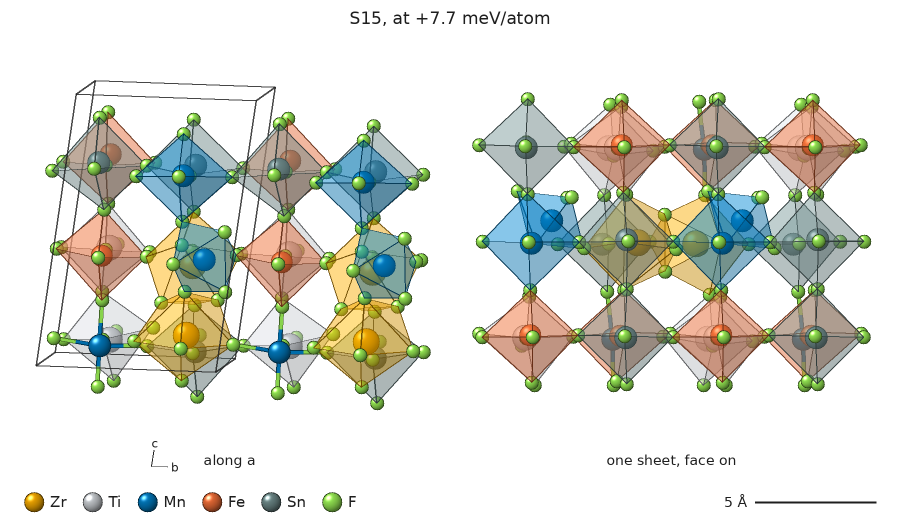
S15, at +7.7 meV/atom, seen along a (left) and as one sheet, face on (right), with its conventional cell outlined. Polyhedra are drawn round Zr, Ti, Mn, Fe and Sn where four to nine neighbours enclose it.

S554, with 56 atoms in the cell that was calculated:
P1; a 7.112, b 8.005, c 15.197, α 82.8, β 87.7, γ 68.0
Zr 0.728 0.571 0.769
Zr 0.584 0.616 0.026
Ti 0.945 0.123 0.681
Ti 0.797 0.225 0.151
Mn 0.670 0.002 0.879
Mn 0.241 0.298 0.401
Mn 0.719 0.336 0.384
Fe 0.246 0.626 0.748
Fe 0.107 0.684 0.992
Sn 0.684 0.924 0.532
Sn 0.882 0.636 0.219
Sn 0.293 0.674 0.501
F 0.292 0.802 0.020
F 0.404 0.835 0.546
F 0.769 0.104 0.447
F 0.315 0.563 0.625
F 0.187 0.483 0.477
F 0.142 0.137 0.736
F 0.941 0.408 0.165
F 0.918 0.917 0.946
F 0.714 0.778 0.442
F 0.892 0.594 0.995
F 0.962 0.323 0.424
F 0.578 0.881 0.969
F 0.503 0.442 0.777
F 0.425 0.134 0.503
F 0.172 0.656 0.868
F 0.788 0.103 0.789
F 0.451 0.067 0.820
F 0.712 0.075 0.622
F 0.041 0.132 0.574
F 0.880 0.369 0.848
F 0.705 0.552 0.305
F 0.771 0.786 0.819
F 0.029 0.061 0.129
F 0.286 0.123 0.339
F 0.565 0.487 0.483
F 0.772 0.342 0.030
F 0.036 0.537 0.737
F 0.827 0.856 0.264
F 0.797 0.379 0.673
F 0.365 0.491 0.014
F 0.004 0.813 0.534
F 0.472 0.355 0.350
F 0.729 0.739 0.637
F 0.628 0.122 0.136
F 0.111 0.497 0.297
F 0.055 0.687 0.121
F 0.430 0.757 0.739
F 0.816 0.204 0.273
F 0.591 0.192 0.932
F 0.255 0.776 0.382
F 0.571 0.613 0.895
F 0.053 0.865 0.702
F 0.569 0.470 0.150
F 0.657 0.740 0.129
Zr has 8 F at 1.88–2.27 Å; Ti has 6 F at 1.71–2.12 Å; Mn has 5 or 6 F at 1.70–2.07 Å (uncounted ones from 2.07); Fe has 6 F at 1.89–1.99 Å; Sn has 6 F at 1.87–2.11 Å.
Volume 14.21 Å³/atom. Energy +17.0 meV/atom.
By those neighbours, the Zr polyhedra share corners with one another and form isolated groups; no two Ti share an anion; the Mn polyhedra share corners with one another and form isolated groups and chains; the Fe polyhedra share corners with one another and form isolated groups; the Sn polyhedra share corners with one another and form isolated groups. All the bonds between cations and anions together form a three-dimensional network.

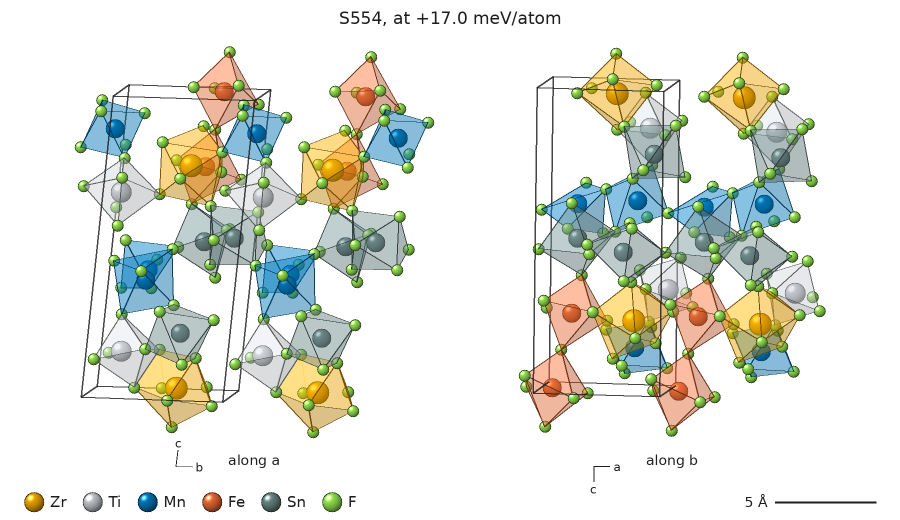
S554, at +17.0 meV/atom, seen along a (left) and along b (right), with its conventional cell outlined. Polyhedra are drawn round Zr, Ti, Mn, Fe and Sn.

S598, with 56 atoms in the cell that was calculated:
P1; a 7.879, b 10.306, c 10.497, α 89.0, β 73.0, γ 76.9
Zr 0.019 0.636 0.754
Zr 0.026 0.004 0.266
Ti 0.806 0.213 0.991
Ti 0.270 0.712 0.992
Mn 0.477 0.282 0.775
Mn 0.505 0.514 0.510
Mn 0.970 0.393 0.304
Fe 0.476 0.009 0.990
Fe 0.831 0.729 0.464
Sn 0.177 0.282 0.551
Sn 0.873 0.008 0.674
Sn 0.523 0.758 0.245
F 0.302 0.410 0.859
F 0.670 0.963 0.823
F 0.152 0.600 0.077
F 0.001 0.642 0.552
F 0.284 0.147 0.414
F 0.676 0.336 0.112
F 0.958 0.554 0.916
F 0.048 0.842 0.675
F 0.063 0.434 0.687
F 0.917 0.054 0.845
F 0.614 0.111 0.048
F 0.333 0.215 0.663
F 0.671 0.150 0.657
F 0.302 0.601 0.642
F 0.345 0.395 0.469
F 0.567 0.397 0.635
F 0.670 0.280 0.868
F 0.385 0.154 0.897
F 0.971 0.376 0.487
F 0.990 0.277 0.904
F 0.770 0.037 0.323
F 0.202 0.368 0.261
F 0.293 0.890 0.313
F 0.705 0.423 0.376
F 0.004 0.172 0.648
F 0.935 0.106 0.096
F 0.458 0.610 0.881
F 0.762 0.887 0.582
F 0.980 0.212 0.308
F 0.965 0.397 0.144
F 0.092 0.864 0.111
F 0.936 0.573 0.331
F 0.651 0.640 0.550
F 0.390 0.694 0.133
F 0.730 0.624 0.166
F 0.258 0.056 0.136
F 0.382 0.868 0.938
F 0.591 0.878 0.100
F 0.644 0.813 0.368
F 0.427 0.637 0.387
F 0.131 0.744 0.871
F 0.996 0.815 0.345
F 0.770 0.715 0.784
F 0.994 0.020 0.478
Zr has 7 F at 1.87–2.31 Å (uncounted ones from 2.35); Ti has 6 F at 1.72–2.11 Å; Mn has 5 or 6 F at 1.69–2.07 Å (uncounted ones from 2.07); Fe has 6 F at 1.87–2.05 Å; Sn has 6 or 7 F at 1.86–2.15 Å.
Volume 14.16 Å³/atom. Energy +17.5 meV/atom.
By those neighbours, no two Zr share an anion; no two Ti share an anion; the Mn polyhedra share corners with one another and form isolated groups; no two Fe share an anion; the Sn polyhedra share corners with one another and form isolated groups. All the bonds between cations and anions together form a three-dimensional network.

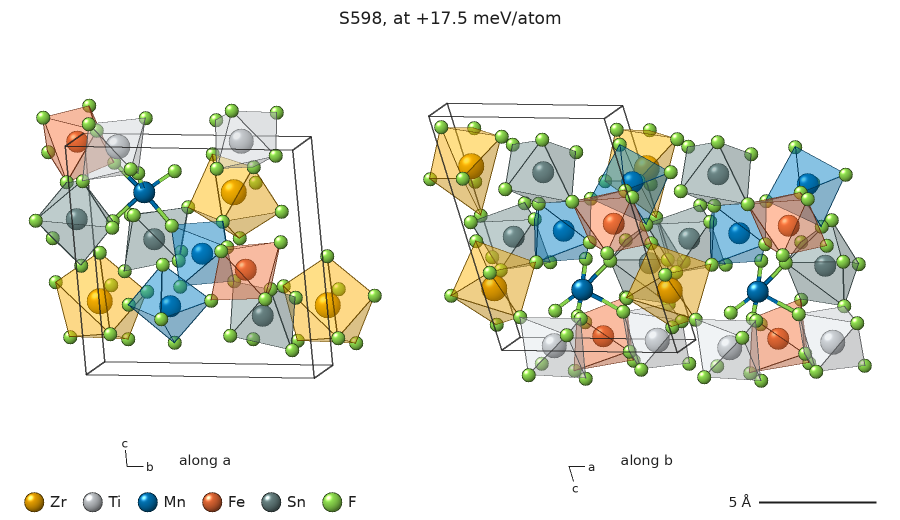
S598, at +17.5 meV/atom, seen along a (left) and along b (right), with its conventional cell outlined. Polyhedra are drawn round Zr, Ti, Mn, Fe and Sn where four to nine neighbours enclose it.

S790, with 56 atoms in the cell that was calculated:
P1; a 5.406, b 11.820, c 14.055, α 110.3, β 92.8, γ 92.2
Zr 0.610 0.158 0.883
Zr 0.060 0.921 0.699
Ti 0.064 0.246 0.398
Ti 0.136 0.004 0.005
Mn 0.223 0.706 0.335
Mn 0.543 0.907 0.492
Mn 0.028 0.688 0.960
Fe 0.696 0.617 0.150
Fe 0.160 0.415 0.998
Sn 0.418 0.385 0.246
Sn 0.540 0.722 0.775
Sn 0.835 0.217 0.638
F 0.049 0.393 0.482
F 0.956 0.513 0.094
F 0.020 0.077 0.650
F 0.582 0.081 0.565
F 0.659 0.221 0.764
F 0.557 0.422 0.380
F 0.233 0.354 0.111
F 0.092 0.320 0.724
F 0.302 0.788 0.694
F 0.952 0.865 0.997
F 0.958 0.710 0.249
F 0.489 0.720 0.420
F 0.336 0.056 0.777
F 0.107 0.930 0.854
F 0.657 0.504 0.223
F 0.584 0.884 0.865
F 0.258 0.869 0.381
F 0.596 0.251 0.175
F 0.768 0.656 0.857
F 0.441 0.703 0.232
F 0.354 0.121 0.973
F 0.126 0.308 0.286
F 0.005 0.183 0.508
F 0.774 0.696 0.059
F 0.841 0.096 0.968
F 0.373 0.298 0.914
F 0.212 0.537 0.286
F 0.498 0.572 0.673
F 0.025 0.703 0.425
F 0.876 0.297 0.944
F 0.755 0.916 0.407
F 0.293 0.903 0.581
F 0.073 0.096 0.126
F 0.834 0.775 0.711
F 0.795 0.871 0.584
F 0.792 0.028 0.778
F 0.805 0.162 0.328
F 0.074 0.511 0.920
F 0.341 0.174 0.380
F 0.459 0.513 0.049
F 0.625 0.322 0.605
F 0.402 0.948 0.040
F 0.262 0.722 0.054
F 0.261 0.696 0.854
Zr has 7 or 8 F at 2.01–2.19 Å; Ti has 5 or 6 F at 1.73–2.11 Å, not counting any longer bonds; Mn has 5 or 6 F at 1.71–2.05 Å (uncounted ones from 2.10); Fe has 6 F at 1.87–1.99 Å; Sn has 6 F at 1.86–2.08 Å.
Volume 15.00 Å³/atom. Energy +19.5 meV/atom.
By those neighbours, the Zr polyhedra share corners with one another and form chains; no two Ti share an anion; the Mn polyhedra share corners with one another and form isolated groups; the Fe polyhedra share corners with one another and form chains; no two Sn share an anion. All the bonds between cations and anions together form a three-dimensional network.

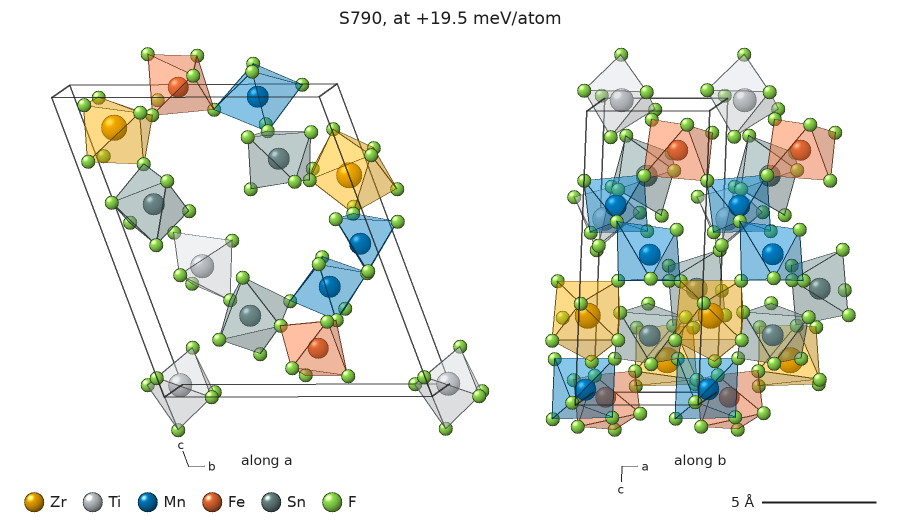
S790, at +19.5 meV/atom, seen along a (left) and along b (right), with its conventional cell outlined. Polyhedra are drawn round Zr, Ti, Mn, Fe and Sn.

The lowest state's formation energy from the elements is -2.922 eV per atom. It lies at +29.3 meV/atom against the lowest mixture of the competing phases that were tried. At 0 K in this potential, Zr2Ti2Mn3Fe2Sn3F44 is unstable against decomposition into MnF4, FeF3, MnF3, SnF4, TiF4 and ZrF4. In this potential, at 100, 200 and 300 K Zr2Ti2Mn3Fe2Sn3F44 is unstable, and would split into FeF3, MnF3, MnF4, SnF4, TiF4 and Zr3FeF15; at 450 K it is unstable, and would split into FeF3, MnF3, MnF4, SnF4, TiF4 and ZrF4; at 600 K it is unstable, and would split into FeF3, MnF3, MnF4, SnF4, ZrF4 and TiF4 gas; at 750 K it is unstable, and would split into FeF3, MnF3, SnF4, ZrF4, F2 gas and TiF4 gas; at 900 K it is unstable, and would split into FeF3, MnF3, ZrF4, F2 gas, SnF4 gas and TiF4 gas.
